# The orderings of Ti6Sn2PbBr36 on framework F1

The nominal charges in Ti6Sn2PbBr36 are Ti +4, Sn +4, Pb +4 and Br -1. This lists ways in which its elements can be arranged on one framework, each relaxed, atoms and cell together. These energies come from a learned interatomic potential, not from DFT, and are for static structures at zero pressure.

Framework F1 was taken from state S1. In its cell of 45 atoms, Ti, Sn and Pb share sites, which gives 252 arrangements. With the shared sites taken as alike it has space group I222, and 12 symmetry operations map the cell on itself. Symmetry leaves 26 distinct ones, and all were relaxed.

The mean cell, in Å and degrees: a 10.988, b 12.989, c 12.992, α 100.0, β 65.0, γ 115.0
Its other atoms, in fractional coordinates:
Br 0.623 0.670 0.171
Br 0.878 0.163 0.663
Br 0.958 0.996 0.832
Br 0.377 0.838 0.337
Br 0.292 0.332 0.502
Br 0.378 0.504 0.004
Br 0.461 0.335 0.166
Br 0.207 0.501 0.336
Br 0.794 0.670 0.834
Br 0.042 0.166 0.329
Br 0.124 0.997 0.495
Br 0.708 0.834 0.665
Br 0.622 0.337 0.837
Br 0.876 0.829 0.330
Br 0.958 0.664 0.499
Br 0.539 0.832 0.002
Br 0.292 0.998 0.169
Br 0.538 0.498 0.669
Br 0.460 0.002 0.833
Br 0.205 0.168 0.004
Br 0.793 0.337 0.500
Br 0.042 0.832 0.996
Br 0.122 0.663 0.163
Br 0.708 0.502 0.332
Br 0.622 0.003 0.504
Br 0.879 0.496 0.996
Br 0.958 0.329 0.166
Br 0.377 0.171 0.670
Br 0.292 0.665 0.835
Br 0.536 0.164 0.335
Br 0.463 0.669 0.498
Br 0.206 0.834 0.670
Br 0.795 0.005 0.167
Br 0.043 0.499 0.664
Br 0.123 0.330 0.829
Br 0.708 0.167 0.998
The shared sites:
1 0.666 0.000 0.667
2 0.333 0.666 0.000
3 0.000 0.167 0.167
4 0.667 0.667 0.333
5 0.333 0.333 0.667
6 0.000 0.833 0.833
7 0.667 0.333 0.000
8 0.333 0.000 0.334
9 0.000 0.500 0.500

Each line gives the elements on the shared sites in that order, the space group before relaxing if it isn't P1, the number of arrangements that symmetry makes the same as this one, the relaxed volume in Å³/atom, and the energy in meV per atom above the lowest state of Ti6Sn2PbBr36 that the search found. 

Sn Sn Ti Ti Ti Pb Ti Ti Ti, I222, ×3, 33.82, +0.2
Sn Ti Ti Pb Ti Ti Ti Ti Sn, ×12, 33.82, +0.3
Ti Pb Ti Ti Ti Ti Ti Sn Sn, ×12, 33.85, +0.3
Ti Pb Sn Sn Ti Ti Ti Ti Ti, ×12, 33.87, +0.4
Pb Sn Ti Sn Ti Ti Ti Ti Ti, ×12, 33.86, +0.6
Ti Sn Ti Ti Ti Ti Sn Ti Pb, C2, ×6, 33.85, +0.3
Sn Pb Ti Ti Ti Ti Ti Ti Sn, ×12, 33.84, +0.3
Ti Sn Ti Ti Ti Ti Ti Sn Pb, C2, ×6, 33.85, +0.2
Sn Sn Ti Ti Ti Ti Ti Ti Pb, C2, ×6, 33.83, +0.2
Ti Pb Ti Sn Ti Sn Ti Ti Ti, ×12, 33.85, +0.4
Sn Ti Ti Sn Ti Ti Ti Ti Pb, ×12, 33.85, +0.2
Sn Pb Ti Ti Ti Sn Ti Ti Ti, C2, ×6, 33.83, +0.2
Ti Sn Ti Sn Ti Ti Ti Ti Pb, ×12, 33.84, +0.3
Pb Ti Ti Sn Ti Ti Sn Ti Ti, C2, ×6, 33.86, +0.5
Ti Pb Sn Ti Ti Ti Ti Sn Ti, ×12, 33.85, +0.3
Ti Pb Ti Sn Ti Ti Ti Ti Sn, ×12, 33.85, +0.4
Ti Ti Sn Ti Ti Sn Ti Ti Pb, I222, ×3, 33.80, 0.0
Ti Pb Ti Ti Ti Sn Ti Ti Sn, ×12, 33.83, +0.1
Ti Pb Ti Sn Ti Ti Sn Ti Ti, C2, ×6, 33.90, +0.8
Ti Sn Sn Ti Ti Ti Ti Ti Pb, ×12, 33.82, +0.1
Ti Ti Sn Sn Ti Ti Ti Ti Pb, ×12, 33.80, +0.1
Sn Pb Ti Sn Ti Ti Ti Ti Ti, ×12, 33.87, +0.6
Ti Sn Ti Ti Ti Sn Ti Ti Pb, ×12, 33.81, +0.1
Sn Sn Ti Pb Ti Ti Ti Ti Ti, ×12, 33.87, +0.6
Ti Pb Ti Sn Ti Ti Ti Sn Ti, ×12, 33.89, +0.7
Ti Pb Sn Ti Ti Ti Ti Ti Sn, C2, ×6, 33.84, +0.1

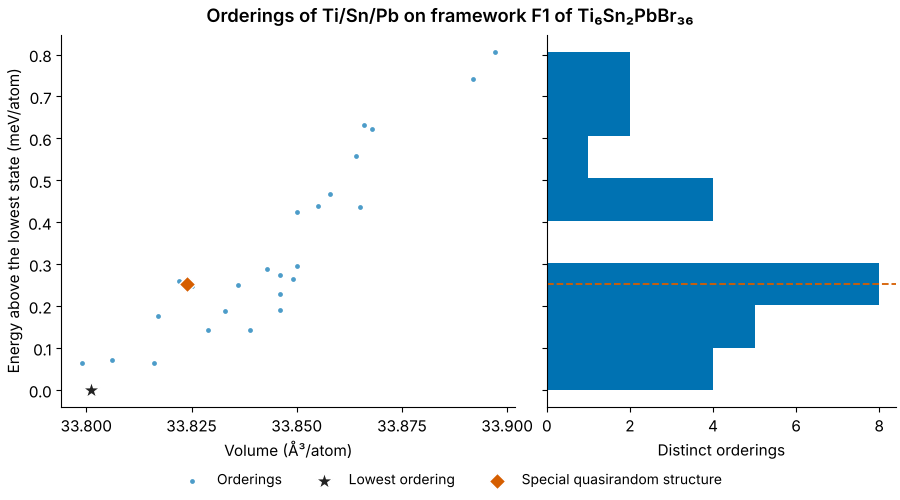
The 26 distinct orderings of Ti/Sn/Pb in the 45-atom cell of framework F1 lie from 0.0 to +0.8 meV/atom once relaxed. The special quasirandom structure lies at +0.3. The mean over all arrangements is +0.3.
